# Growing a film: the amorphous limit and substrates: Si3Sn2Se9O, polymorph F2

The nominal charges in Si3Sn2Se9O are Si +4, Sn +4, Se -2 and O -2.

Five copies of S1, of 120 atoms each, were melted in the learned potential at 2500 K, which is superheated and no melting point, and held there for 8 ps. Each liquid was relaxed as it stood, and also cooled from 1875 to 500 K at 43 K/ps and then relaxed.

To melt it, the crystal was expanded and heated in steps. The slowest element's mean square displacement in each step, as the median of the five, and then in each held liquid over its second half:
```
1200 K  0.24 Å²
1600 K  0.34 Å²
2000 K  2.49 Å²
2500 K  5.44 Å²
in the liquids: 7.3 18.4 8.6 3.8 11.1 Å²
```

Energies in meV/atom at 0 K. Strongest Bragg peak (S1 has 0.83; above 0.5 not counted as a glass). Share of the nominal anions bonded to another one.
```
melt  quench   E - E(S1)  V/V(S1)  Bragg peak  paired anions
   1  at once     +223.0     1.06        0.15           0.41
   2  at once     +173.2     1.08        0.12           0.45
   3  at once     +194.0     1.13        0.15           0.41
   4  at once     +190.4     1.06        0.19           0.41
   5  at once     +192.5     1.09        0.12           0.46
   1  cooled      +111.3     1.08        0.17           0.28
   2  cooled      +113.7     1.10        0.13           0.30
   3  cooled      +112.0     1.10        0.11           0.30
   4  cooled      +111.1     1.12        0.13           0.34
   5  cooled      +105.2     1.09        0.14           0.33
at once: 5 glasses, lowest +173.2, mean +194.6, standard deviation 17.9
cooled: 5 glasses, lowest +105.2, mean +110.7, standard deviation 3.2
```

The samples are small and were cooled in picoseconds, so a real amorphous film would lie lower, and the limit is an upper bound. The standard deviation is between melts, and leaves out the error of the potential. Only lattices were compared, with nothing calculated of the interface or of reactions at it. Matches in large cells often arise by chance. The glasses have more bonds between anions than the crystal, so they aren't quite the same compound in another arrangement.

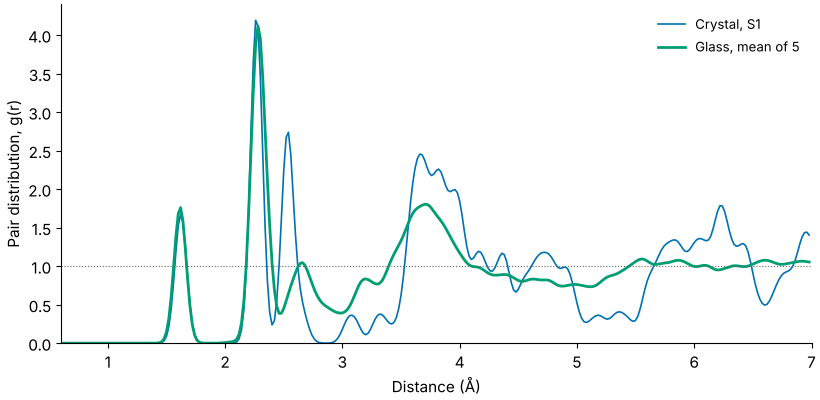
The pair distribution of all atoms in S1 and in the cooled glasses, broadened by 0.05 Å.

Each close polymorph's matches follow. Planes are indexed in the conventional cell on the first line, and a positive strain stretches the film.

```
F2: C2, a b c 18.527 9.376 18.537, angles 90.0 90.3 90.0, from DFT, at this ordering's positions with shared sites taken as one
substrate  face        film plane  cells, film:substrate  area (Å²)  film's strains (%)
KBr        (0 0 1)     (0 0 1)                       1:4       85.5  -0.20 -1.40
CdTe       (0 0 1)     (0 0 1)                       1:4       85.1  -0.41 -1.60
MgF2       (0 0 1)     (0 0 1)                       1:4       84.5  -0.79 -1.98
TiO2       (0 0 1)     (0 0 1)                       1:4       84.0  -1.06 -2.24
substrates that match: 4 of 29
```

```
F1: P1, a b c 4.776 15.531 18.292, angles 113.6 91.6 98.1, from DFT, at this ordering's positions with shared sites taken as one
substrate  face        film plane  cells, film:substrate  area (Å²)  film's strains (%)
Pt         (1 1 1)     (0 0 1)                      1:11       73.5  +1.02 -0.90
substrates that match: 1 of 29
```

```
F1-12: P1, a b c 4.794 15.581 18.281, angles 114.2 91.5 98.3, from DFT
substrate  face        film plane  cells, film:substrate  area (Å²)  film's strains (%)
Pt         (1 1 1)     (0 0 1)                      1:11       73.5  +0.52 -1.04
substrates that match: 1 of 29
```

```
F1-6: P1, a b c 4.768 15.718 18.383, angles 113.2 96.1 98.2, from DFT
substrate  face        film plane  cells, film:substrate  area (Å²)  film's strains (%)
Pt         (1 1 1)     (0 0 1)                      1:11       73.5  +0.98 -1.85
substrates that match: 1 of 29
```

```
F1-17: P1, a b c 4.752 15.365 18.607, angles 111.9 90.7 98.6, from DFT
substrate  face        film plane  cells, film:substrate  area (Å²)  film's strains (%)
Pt         (1 1 1)     (0 0 1)                      1:11       73.5  +1.37 +0.45
KBr        (0 0 1)     (0 1 0)                       1:4       85.5  -0.48 -2.87
substrates that match: 2 of 29
```

```
F3: P1, a b c 4.755 12.333 15.082, angles 66.9 80.9 89.6, from DFT, at this ordering's positions with shared sites taken as one
substrate  face        film plane  cells, film:substrate  area (Å²)  film's strains (%)
Pt         (1 1 1)     (0 1 1)                      1:11       73.5  +1.40 +0.86
Al2O3      (0 0 0 1)   (0 0 1)                       2:6      117.2  +0.31 -0.36
substrates that match: 2 of 29
```

```
S402: P2_1, a b c 5.001 12.019 13.796, angles 90.0 98.7 90.0, from DFT
substrate  face        film plane  cells, film:substrate  area (Å²)  film's strains (%)
MgO        (1 1 1)     (0 0 1)                       1:8       60.7  +2.54 -1.48
LiNbO3     (0 0 0 1)   (0 1 0)                       1:3       68.0  +2.74 -2.97
substrates that match: 2 of 29
```

```
S405: P1, a b c 4.858 12.504 15.067, angles 112.0 98.0 93.2, from DFT
substrate  face        film plane  cells, film:substrate  area (Å²)  film's strains (%)
Pt         (1 1 1)     (0 1 -1)                     1:11       73.5  +0.65 -1.80
substrates that match: 1 of 29
```

Those substrates' conventional cells, in Å, as relaxed in r²SCAN+rVV10:
```
KBr      Fm-3m     6.537 6.537 6.537
CdTe     F-43m     6.523 6.523 6.523
MgF2     P4_2/mnm  4.595 4.595 3.030
TiO2     P4_2/mnm  4.583 4.583 2.951
Pt       Fm-3m     3.929 3.929 3.929
Al2O3    R-3c      4.750 4.750 12.962
MgO      Fm-3m     4.187 4.187 4.187
LiNbO3   R3c       5.115 5.115 13.844
```
